# Growing a film: the amorphous limit and substrates: Th4Sc2Pd2O13, polymorph F3

The nominal charges in Th4Sc2Pd2O13 are Th +4, Sc +3, Pd +2 and O -2.

Five copies of S1, of 105 atoms each, were melted in the learned potential at 4000 K, which is superheated and no melting point, and held there for 4 ps. Each liquid was relaxed as it stood, and also cooled from 3000 to 800 K at 137.5 K/ps and then relaxed.

To melt it, the crystal was expanded and heated in steps. The slowest element's mean square displacement in each step, as the median of the five, and then in each held liquid over its second half:
```
1200 K  0.20 Å²
1600 K  0.28 Å²
2000 K  0.39 Å²
2500 K  0.69 Å²
3200 K  2.77 Å²
4000 K  4.74 Å²
in the liquids: 7.3 5.0 8.9 7.2 8.2 Å²
```

Energies in meV/atom at 0 K. Strongest Bragg peak (S1 has 0.92; above 0.5 not counted as a glass). Share of the nominal anions bonded to another one.
```
melt  quench   E - E(S1)  V/V(S1)  Bragg peak  paired anions
   1  at once     +246.0     1.11        0.13           0.06
   2  at once     +193.5     1.13        0.12           0.00
   3  at once     +283.1     1.24        0.15           0.06
   4  at once     +255.7     1.13        0.14           0.03
   5  at once     +264.3     1.12        0.16           0.09
   1  cooled      +131.0     1.09        0.16           0.00
   2  cooled       +98.5     1.09        0.60           0.00  crystallised, left out
   3  cooled      +157.2     1.14        0.31           0.00
   4  cooled      +158.7     1.12        0.15           0.00
   5  cooled      +147.9     1.11        0.13           0.00
at once: 5 glasses, lowest +193.5, mean +248.5, standard deviation 33.7
cooled: 4 glasses, lowest +131.0, mean +148.7, standard deviation 12.7
```

The samples are small and were cooled in picoseconds, so a real amorphous film would lie lower, and the limit is an upper bound. The standard deviation is between melts, and leaves out the error of the potential. Only lattices were compared, with nothing calculated of the interface or of reactions at it. Matches in large cells often arise by chance.

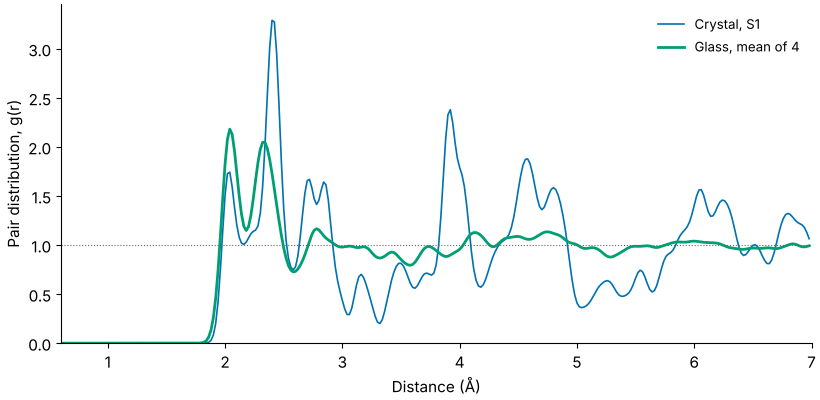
The pair distribution of all atoms in S1 and in the cooled glasses, broadened by 0.05 Å.

Each close polymorph's matches follow. Planes are indexed in the conventional cell on the first line, and a positive strain stretches the film.

```
F3: C2, a b c 16.773 3.899 8.660, angles 90.0 98.8 90.0, from DFT, at this ordering's positions with shared sites taken as one
substrate  face        film plane  cells, film:substrate  area (Å²)  film's strains (%)
SrTiO3     (1 1 0)     (0 0 1)                       2:3       64.4  -0.06 -1.43
LiF        (0 0 1)     (4 0 -1)                      1:9       71.2  +1.99 -0.84
KTaO3      (1 1 0)     (0 0 1)                       2:3       67.3  +2.12 +0.72
GaAs       (1 1 0)     (0 0 1)                       2:3       67.7  +2.45 +1.05
Ge         (1 1 0)     (0 0 1)                       2:3       67.8  +2.53 +1.13
Au         (1 1 1)     (0 0 1)                       2:9       65.6  +2.58 -2.20
substrates that match: 9 of 29, the first 6 shown
```

```
F1: C2, a b c 17.379 3.870 8.348, angles 90.0 91.1 90.0, from DFT, at this ordering's positions with shared sites taken as one
substrate  face        film plane  cells, film:substrate  area (Å²)  film's strains (%)
SrTiO3     (1 1 0)     (1 0 0)                       2:3       64.4  +0.69 -0.97
GaP        (1 1 0)     (1 0 0)                       2:3       62.8  -0.62 -2.27
Si         (1 1 0)     (1 0 0)                       2:3       62.6  -0.71 -2.35
MgO        (1 1 1)     (0 0 1)                       2:9       68.3  +2.45 -0.87
CaF2       (1 1 0)     (1 0 0)                       2:3       62.1  -1.10 -2.74
Au         (1 1 1)     (0 0 1)                       2:9       65.6  +0.41 -2.85
substrates that match: 9 of 29, the first 6 shown
```

```
F2: P-1, a b c 3.873 12.017 12.381, angles 86.6 81.0 81.1, from DFT, at this ordering's positions with shared sites taken as one
substrate  face        film plane  cells, film:substrate  area (Å²)  film's strains (%)
SrTiO3     (1 1 0)     (0 1 1)                       1:3       64.4  +0.66 -1.25
GaP        (1 1 0)     (0 1 1)                       1:3       62.8  -0.66 -2.54
Si         (1 1 0)     (0 1 1)                       1:3       62.6  -0.75 -2.62
KTaO3      (1 1 0)     (0 1 -1)                      1:3       67.3  +2.83 -2.59
NaCl       (0 0 1)     (0 0 1)                       2:6       92.4  +1.40 -0.84
MgO        (1 1 1)     (0 0 1)                      2:12       91.1  +1.36 -2.27
substrates that match: 7 of 29, the first 6 shown
```

```
S3: P1, a b c 3.952 10.992 13.446, angles 91.2 97.2 90.2, from DFT
substrate  face        film plane  cells, film:substrate  area (Å²)  film's strains (%)
SrTiO3     (1 1 0)     (0 0 1)                       1:2       43.0  +0.30 -1.40
KTaO3      (1 1 0)     (0 0 1)                       1:2       44.8  +2.49 +0.75
GaP        (1 1 0)     (0 0 1)                       1:2       41.8  -1.01 -2.69
Si         (1 1 0)     (0 0 1)                       1:2       41.8  -1.09 -2.77
GaAs       (1 1 0)     (0 0 1)                       1:2       45.1  +2.82 +1.07
Ge         (1 1 0)     (0 0 1)                       1:2       45.2  +2.90 +1.16
substrates that match: 8 of 29, the first 6 shown
```

```
S8: P1, a b c 3.959 11.034 13.451, angles 85.9 81.6 87.6, from DFT
substrate  face        film plane  cells, film:substrate  area (Å²)  film's strains (%)
SrTiO3     (1 1 0)     (0 0 1)                       1:2       43.0  +1.41 -2.94
LiF        (0 0 1)     (0 1 -1)                      1:9       71.2  +1.65 -0.79
SiC        (0 0 0 1)   (0 0 1)                      2:11       90.0  +2.83 +0.29
GaP        (0 0 1)     (0 1 0)                       2:7      103.5  +1.15 -2.85
Si         (0 0 1)     (0 1 0)                       2:7      103.4  +1.07 -2.93
substrates that match: 5 of 29
```

```
S12: P1, a b c 3.947 11.168 13.358, angles 86.9 82.3 89.5, from DFT
substrate  face        film plane  cells, film:substrate  area (Å²)  film's strains (%)
KTaO3      (1 1 0)     (0 0 1)                       1:2       44.8  +1.33 +0.42
GaAs       (1 1 0)     (0 0 1)                       1:2       45.1  +1.65 +0.74
SrTiO3     (1 1 0)     (0 0 1)                       1:2       43.0  -0.83 -1.72
Ge         (1 1 0)     (0 0 1)                       1:2       45.2  +1.74 +0.83
LiF        (0 0 1)     (0 1 -1)                      1:9       71.2  +0.97 +0.56
GaP        (1 1 1)     (0 1 1)                       1:5       64.1  -0.86 -2.92
substrates that match: 9 of 29, the first 6 shown
```

```
S17: P1, a b c 3.981 11.184 13.495, angles 87.2 81.5 89.2, from the potential
substrate  face        film plane  cells, film:substrate  area (Å²)  film's strains (%)
KTaO3      (1 1 0)     (0 0 1)                       1:2       44.7  +1.05 -0.56
Ge         (1 1 0)     (0 0 1)                       1:2       45.1  +1.44 -0.18
GaAs       (1 1 0)     (0 0 1)                       1:2       45.1  +1.47 -0.14
SrTiO3     (1 1 0)     (0 0 1)                       1:2       42.8  -1.19 -2.76
LiF        (0 0 1)     (0 1 -1)                      1:9       70.9  +0.51 -0.53
CdTe       (1 1 0)     (0 0 1)                       2:3       88.8  +0.65 -0.96
substrates that match: 8 of 29, the first 6 shown
```

Those substrates' conventional cells, in Å, as relaxed in r²SCAN+rVV10:
```
SrTiO3   Pm-3m     3.897 3.897 3.897
LiF      Fm-3m     3.977 3.977 3.977
KTaO3    Pm-3m     3.982 3.982 3.982
GaAs     F-43m     5.649 5.649 5.649
Ge       Fd-3m     5.654 5.654 5.654
Au       Fm-3m     4.103 4.103 4.103
GaP      F-43m     5.439 5.439 5.439
Si       Fd-3m     5.434 5.434 5.434
MgO      Fm-3m     4.187 4.187 4.187
CaF2     Fm-3m     5.413 5.413 5.413
NaCl     Fm-3m     5.551 5.551 5.551
SiC      P6_3mc    3.074 3.074 10.063
```

Those substrates' conventional cells, in Å, as relaxed in the learned potential:
```
KTaO3    Pm-3m     3.977 3.977 3.977
Ge       Fd-3m     5.646 5.646 5.646
GaAs     F-43m     5.648 5.648 5.648
SrTiO3   Pm-3m     3.889 3.889 3.889
LiF      Fm-3m     3.970 3.970 3.970
CdTe     F-43m     6.469 6.469 6.469
```
